# The vibrations of Li2Pb3XeO9

The nominal charges in Li2Pb3XeO9 are Li +1, Pb +4, Xe +4 and O -2. These are the harmonic vibrations of its low states, in a learned interatomic potential.

## S1, at 0.0 meV/atom

Harmonic phonons, in a supercell of 120 atoms: the mean frequency is 9.20 THz and the highest 48.13 THz.
At the few wave vectors tested for instability, no mode lies below 0.3i THz.
On the mesh, 0.1% of the modes came out below 0.3i THz. Imaginary modes count as real in what follows.
The zero-point energy is 57.1 meV/atom. The vibrational free energy is 3.6 meV/atom at 300 K and -275.4 at 900 K, with entropies of 3.67 and 6.66 k per atom.

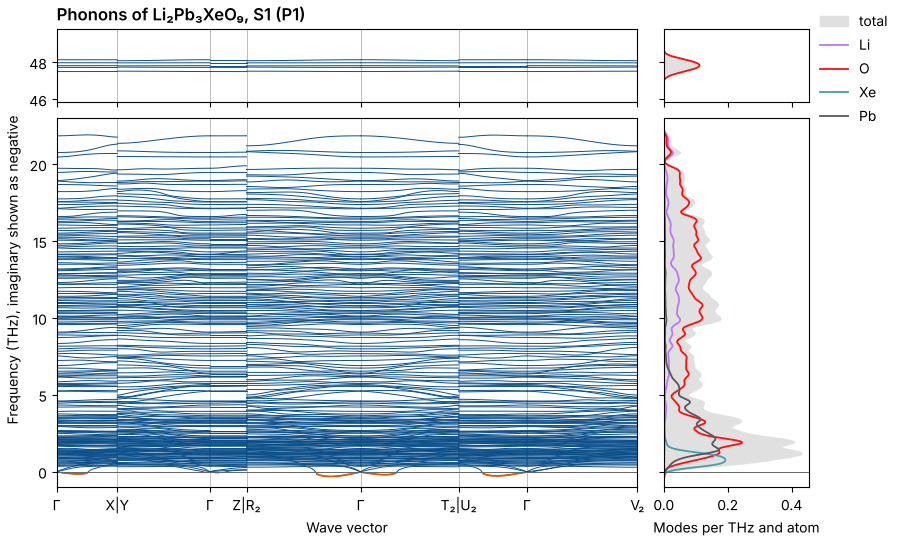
The phonon dispersion of S1, the lowest state, and its density of states by element, from finite displacements in a supercell of 960 atoms in the learned potential, with no splitting of longitudinal and transverse optical modes at Γ (the frequency axis is broken). A branch dips to 0.31i THz, but only where it is interpolated: at the wave vectors that the supercell holds, none is imaginary. The top tenth of the frequency range, which ends near 48.1 THz, is 100% O by kinetic energy, and the lowest 15% of the modes are 43% Xe, 34% O and 23% Pb.

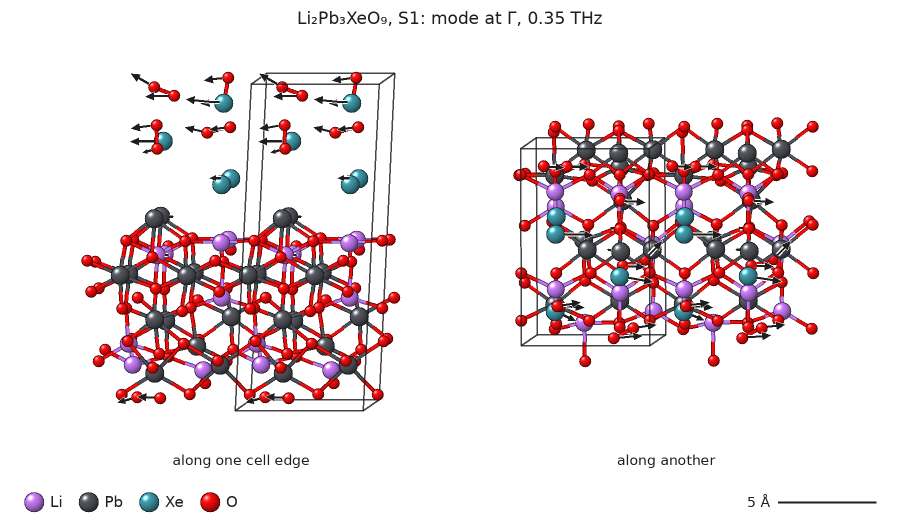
The lowest optical mode at Γ, in S1: 0.35 THz (12 cm⁻¹). By kinetic energy it is 69% Xe, 19% O and 12% Pb. The arrows give the atoms' displacements, much enlarged and seen along two edges of the cell. Those under 15% of the largest are left out.

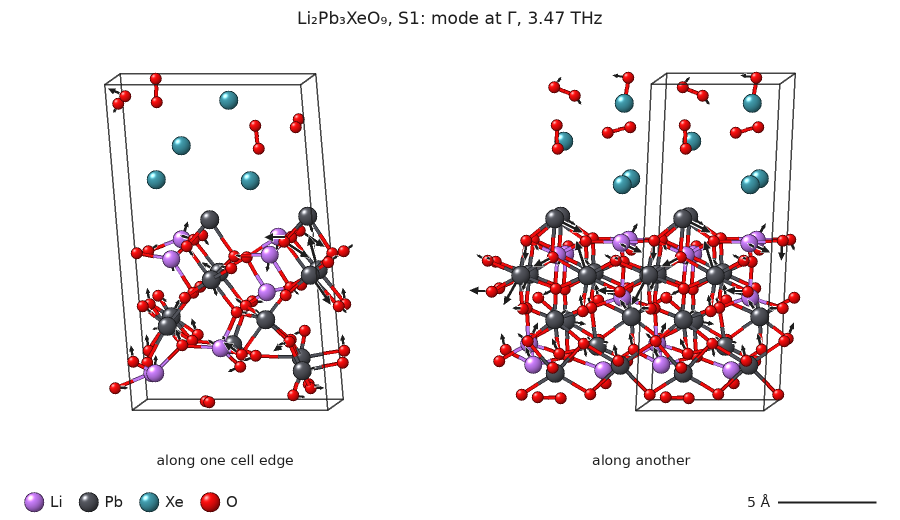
The mode at Γ in which Pb carries most of the motion, in S1: 3.47 THz (116 cm⁻¹). By kinetic energy it is 90% Pb. The arrows give the atoms' displacements, much enlarged and seen along two edges of the cell. Those under 15% of the largest are left out.

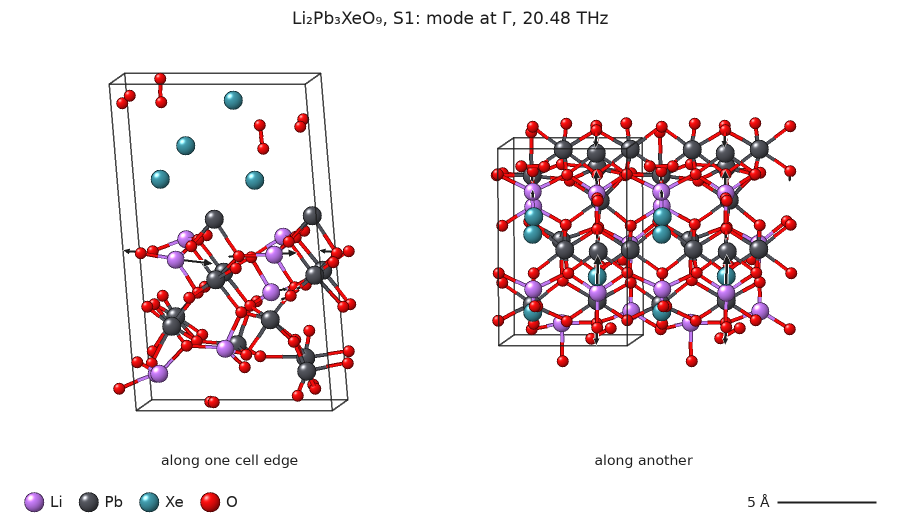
The mode at Γ in which Li carries most of the motion, in S1: 20.48 THz (683 cm⁻¹). By kinetic energy it is 67% Li and 33% O. The arrows give the atoms' displacements, much enlarged and seen along two edges of the cell. Those under 15% of the largest are left out.

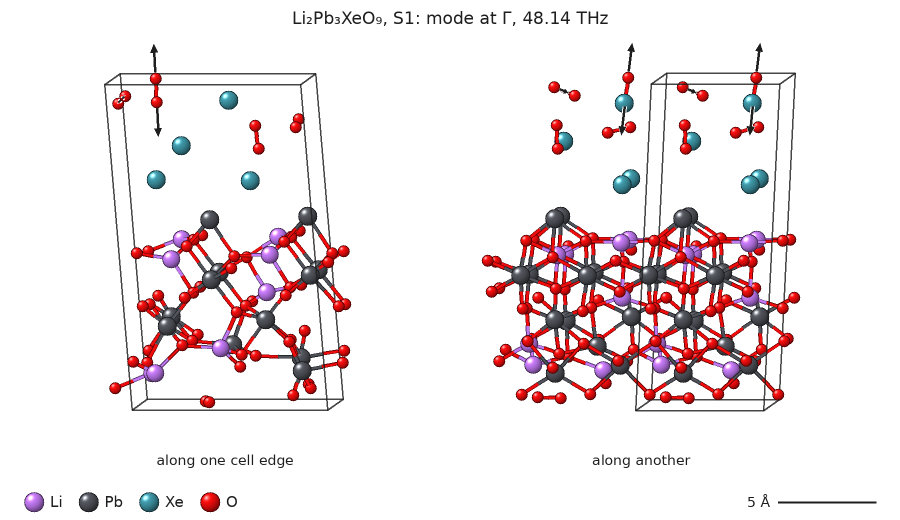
The highest mode at Γ, in S1: 48.14 THz (1606 cm⁻¹). By kinetic energy it is 100% O. The arrows give the atoms' displacements, much enlarged and seen along two edges of the cell. Those under 15% of the largest are left out.

## S2, at 0.0 meV/atom

Harmonic phonons, in a supercell of 120 atoms: the mean frequency is 9.20 THz and the highest 47.98 THz.
At the few wave vectors tested for instability, no mode lies below 0.3i THz.
On the mesh, 0.1% of the modes came out below 0.3i THz. Imaginary modes count as real in what follows.
The zero-point energy is 57.1 meV/atom. The vibrational free energy is 3.2 meV/atom at 300 K and -276.5 at 900 K, with entropies of 3.69 and 6.68 k per atom.

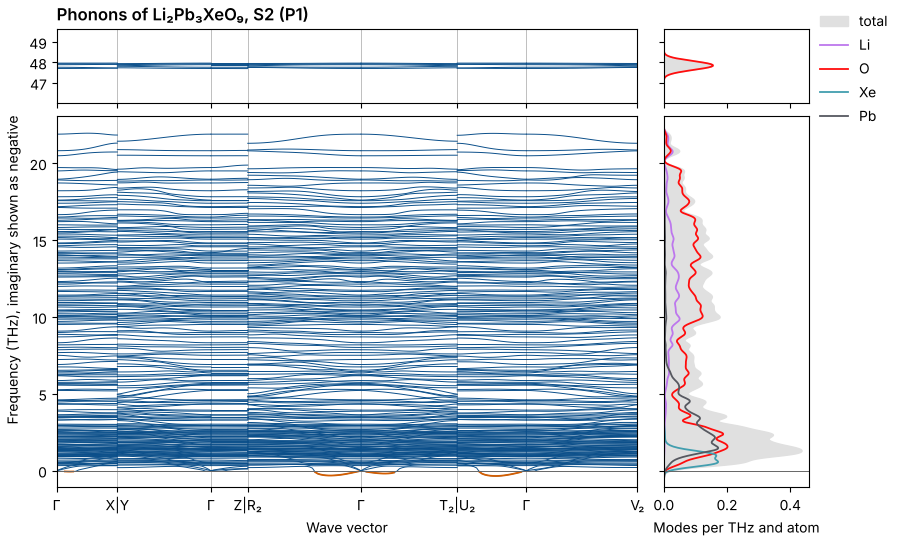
The phonon dispersion of S2, at 0.0 meV/atom, and its density of states by element, from finite displacements in a supercell of 960 atoms in the learned potential, with no splitting of longitudinal and transverse optical modes at Γ (the frequency axis is broken). A branch dips to 0.35i THz, but only where it is interpolated: at the wave vectors that the supercell holds, none is imaginary. The top tenth of the frequency range, which ends near 48.0 THz, is 100% O by kinetic energy, and the lowest 15% of the modes are 43% Xe, 34% O and 23% Pb.

## S3, at +0.1 meV/atom

Harmonic phonons, in a supercell of 120 atoms: the mean frequency is 9.18 THz and the highest 48.07 THz.
At the few wave vectors tested for instability, no mode lies below 0.3i THz.
On the mesh, 0.1% of the modes came out below 0.3i THz. Imaginary modes count as real in what follows.
The zero-point energy is 57.0 meV/atom. The vibrational free energy is 3.1 meV/atom at 300 K and -276.7 at 900 K, with entropies of 3.69 and 6.68 k per atom.

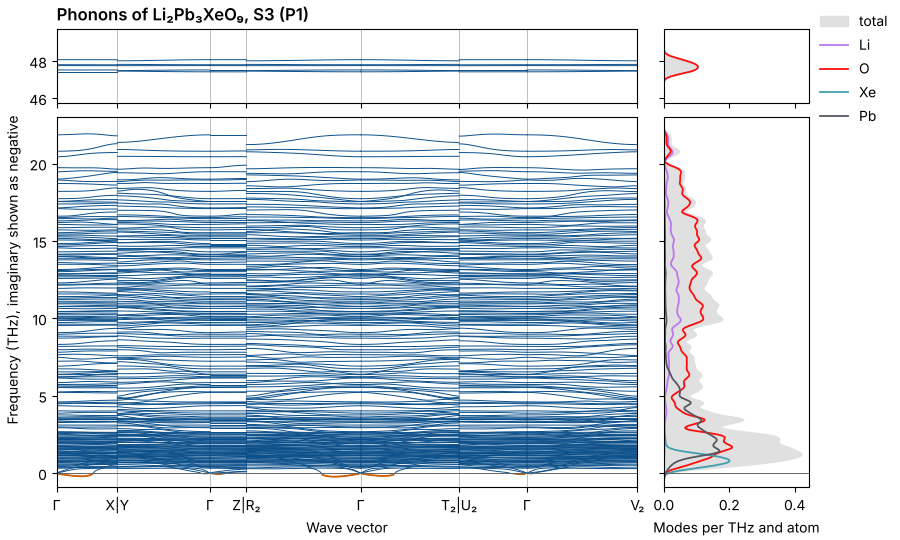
The phonon dispersion of S3, at +0.1 meV/atom, and its density of states by element, from finite displacements in a supercell of 960 atoms in the learned potential, with no splitting of longitudinal and transverse optical modes at Γ (the frequency axis is broken). A branch dips to 0.23i THz, but only where it is interpolated: at the wave vectors that the supercell holds, none is imaginary. The top tenth of the frequency range, which ends near 48.1 THz, is 100% O by kinetic energy, and the lowest 15% of the modes are 43% Xe, 34% O and 23% Pb.
